# Local structure and the atoms' vibrations: RbYbAu3, polymorph S17

The nominal charges in RbYbAu3 are Rb +1, Yb +2 and Au -1.

The phonons here are calculated in the learned interatomic potential that was used for the structure search.

Total scattering and X-ray absorption fine structure see distances between atoms, blurred by vibration. Neighbours tend to move together, so the blur is less than their separate motions would give. For two atoms joined by the unit vector d, the mean square relative displacement is σ² = d·U₁·d + d·U₂·d − 2⟨(d·u₁)(d·u₂)⟩, where U is an atom's own mean square displacement and the last term is summed over all the phonons with their phases.

## Polymorph S17

The phonons are the learned potential's, from a supercell of 1380 atoms and a mesh of 18×18×4 wave vectors. Distances are those of its static structure, with no thermal expansion.

### Near contacts

Each row is a set of contacts that symmetry makes equal, in the first shell of its two elements. Two elements are listed if their shortest distance is within 1.25 times the larger of their nearest-neighbour distances. A shell ends at the widest gap in their distances that begins within 1.35 times the shortest. σ² is in Å². The last column is the share of the two atoms' separate motion at 300 K that their moving together removes.

| Pair | Length (Å) | In the primitive cell | σ² at 20 K | σ² at 100 K | σ² at 200 K | σ² at 300 K | σ² at 450 K | σ² at 600 K | Correlation |
| --- | --- | --- | --- | --- | --- | --- | --- | --- | --- |
| Rb–Yb | 3.817 | 2 | 0.0035 | 0.0067 | 0.0124 | 0.0183 | 0.0273 | 0.0363 | 51% |
| Rb–Au | 3.603 | 6 | 0.0044 | 0.0105 | 0.0200 | 0.0298 | 0.0444 | 0.0592 | 41% |
| Rb–Au | 3.604 | 6 | 0.0044 | 0.0105 | 0.0200 | 0.0297 | 0.0444 | 0.0591 | 41% |
| Yb–Yb | 3.359 | 1 | 0.0020 | 0.0035 | 0.0064 | 0.0094 | 0.0139 | 0.0185 | 66% |
| Yb–Au | 3.080 | 6 | 0.0022 | 0.0047 | 0.0088 | 0.0131 | 0.0195 | 0.0260 | 55% |
| Yb–Au | 3.080 | 6 | 0.0022 | 0.0047 | 0.0088 | 0.0131 | 0.0195 | 0.0259 | 55% |
| Yb–Au | 3.194 | 12 | 0.0025 | 0.0057 | 0.0107 | 0.0159 | 0.0237 | 0.0316 | 41% |
| Au–Au | 2.717 | 6 | 0.0014 | 0.0022 | 0.0038 | 0.0056 | 0.0082 | 0.0109 | 75% |
| Au–Au | 2.717 | 3 | 0.0014 | 0.0021 | 0.0036 | 0.0052 | 0.0076 | 0.0101 | 77% |
| Au–Au | 3.129 | 2 | 0.0044 | 0.0138 | 0.0269 | 0.0402 | 0.0602 | 0.0802 | 25% |
| Au–Au | 3.131 | 2 | 0.0044 | 0.0138 | 0.0270 | 0.0403 | 0.0603 | 0.0804 | 25% |

Where a shell is narrow, a measurement sees its thermal σ² and the static variance of its lengths added together. By kind, and split at any gap of over 0.2 Å, these are:

| Pair | Contacts in the primitive cell | Mean length (Å) | Static variance (Å²) | Thermal σ² at 20 K (Å²) | At 300 K | Range of lengths (Å) | Range of σ² at 300 K |
| --- | --- | --- | --- | --- | --- | --- | --- |
| Rb–Yb | 2 | 3.817 | 0.0000 | 0.0035 | 0.0183 | 3.817 to 3.817 | 0.0183 to 0.0183 |
| Rb–Au | 12 | 3.604 | 0.0000 | 0.0044 | 0.0297 | 3.603 to 3.604 | 0.0297 to 0.0298 |
| Yb–Yb | 1 | 3.359 | 0.0000 | 0.0020 | 0.0094 | 3.359 to 3.359 | 0.0094 to 0.0094 |
| Yb–Au | 24 | 3.137 | 0.0032 | 0.0024 | 0.0145 | 3.080 to 3.194 | 0.0131 to 0.0159 |
| Au–Au from 2.72 Å | 9 | 2.717 | 0.0000 | 0.0014 | 0.0054 | 2.717 to 2.717 | 0.0052 to 0.0056 |
| Au–Au from 3.13 Å | 4 | 3.130 | 0.0000 | 0.0044 | 0.0402 | 3.129 to 3.131 | 0.0402 to 0.0403 |

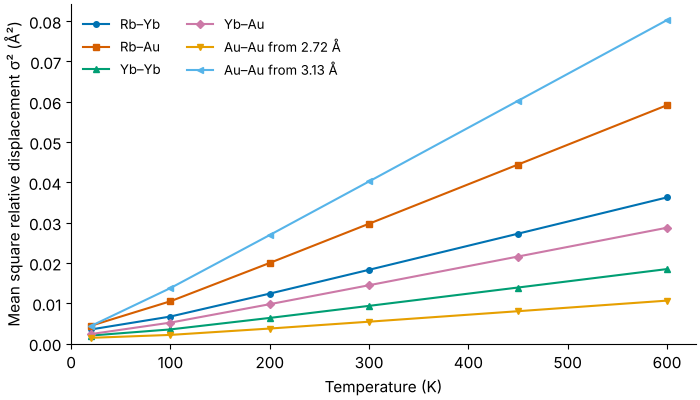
The mean σ² of each kind of near contact in S17. A stiff bond has a small value that rises slowly.

### Pair distribution

Every pair within 13.5 Å adds a Gaussian of variance σ² at its distance. With ρᵢⱼ(r) the pairs of two elements per Å and per atom, each counted from both of its atoms, ρ the atoms per Å³ and w an element's weight, G(r) = Σ wᵢ·wⱼ·ρᵢⱼ(r)/(⟨w⟩²·r) − 4πr·ρ. Here ρ = 1/29.914. For X-rays w is taken as the atomic number, and for neutrons it is the natural element's scattering length in pymatgen's table. At 300 K, in 1/Å²:

| r (Å) | X-rays | neutrons |
| --- | --- | --- |
| 1.20 | −0.50 | −0.50 |
| 1.30 | −0.55 | −0.55 |
| 1.40 | −0.59 | −0.59 |
| 1.50 | −0.63 | −0.63 |
| 1.60 | −0.67 | −0.67 |
| 1.70 | −0.71 | −0.71 |
| 1.80 | −0.76 | −0.76 |
| 1.90 | −0.80 | −0.80 |
| 2.00 | −0.84 | −0.84 |
| 2.10 | −0.88 | −0.88 |
| 2.20 | −0.92 | −0.92 |
| 2.30 | −0.97 | −0.97 |
| 2.40 | −1.01 | −1.01 |
| 2.50 | −0.98 | −1.01 |
| 2.60 | 0.33 | −0.22 |
| 2.70 | 3.59 | 1.78 |
| 2.80 | 1.65 | 0.66 |
| 2.90 | 0.54 | 0.47 |
| 3.00 | 2.77 | 2.99 |
| 3.10 | 4.66 | 5.09 |
| 3.20 | 3.94 | 4.38 |
| 3.30 | 1.85 | 2.26 |
| 3.40 | 0.30 | 0.66 |
| 3.50 | −0.31 | −0.05 |
| 3.60 | −0.44 | −0.17 |
| 3.70 | −0.57 | −0.27 |
| 3.80 | −0.71 | −0.49 |
| 3.90 | −0.63 | −0.67 |
| 4.00 | −0.26 | −0.66 |
| 4.10 | 0.07 | −0.58 |
| 4.20 | −0.06 | −0.68 |
| 4.30 | −0.60 | −0.98 |
| 4.40 | −1.02 | −1.10 |
| 4.50 | −0.56 | −0.49 |
| 4.60 | 1.11 | 0.95 |
| 4.70 | 2.27 | 1.87 |
| 4.80 | 1.10 | 0.93 |
| 4.90 | −0.82 | −0.70 |
| 5.00 | −1.77 | −1.61 |
| 5.10 | −1.93 | −1.84 |
| 5.20 | −1.59 | −1.59 |
| 5.30 | −0.50 | −0.73 |
| 5.40 | 1.39 | 0.85 |
| 5.50 | 3.61 | 2.96 |
| 5.60 | 5.19 | 4.76 |
| 5.70 | 4.81 | 4.86 |
| 5.80 | 2.64 | 3.18 |
| 5.90 | 0.58 | 1.37 |
| 6.00 | −0.28 | 0.48 |
| 6.10 | −0.29 | 0.20 |
| 6.20 | −0.20 | −0.14 |
| 6.30 | −0.56 | −0.81 |
| 6.40 | −1.32 | −1.62 |
| 6.50 | −2.00 | −2.20 |
| 6.60 | −2.31 | −2.45 |
| 6.70 | −2.35 | −2.48 |
| 6.80 | −2.30 | −2.44 |
| 6.90 | −2.11 | −2.23 |
| 7.00 | −1.28 | −1.49 |
| 7.10 | 0.60 | 0.26 |
| 7.20 | 2.81 | 2.60 |
| 7.30 | 3.83 | 4.11 |
| 7.40 | 3.05 | 3.65 |
| 7.50 | 1.30 | 1.76 |
| 7.60 | 0.18 | 0.21 |
| 7.70 | 0.25 | −0.24 |
| 7.80 | 0.64 | −0.27 |
| 7.90 | 0.45 | −0.47 |
| 8.00 | 0.05 | −0.60 |

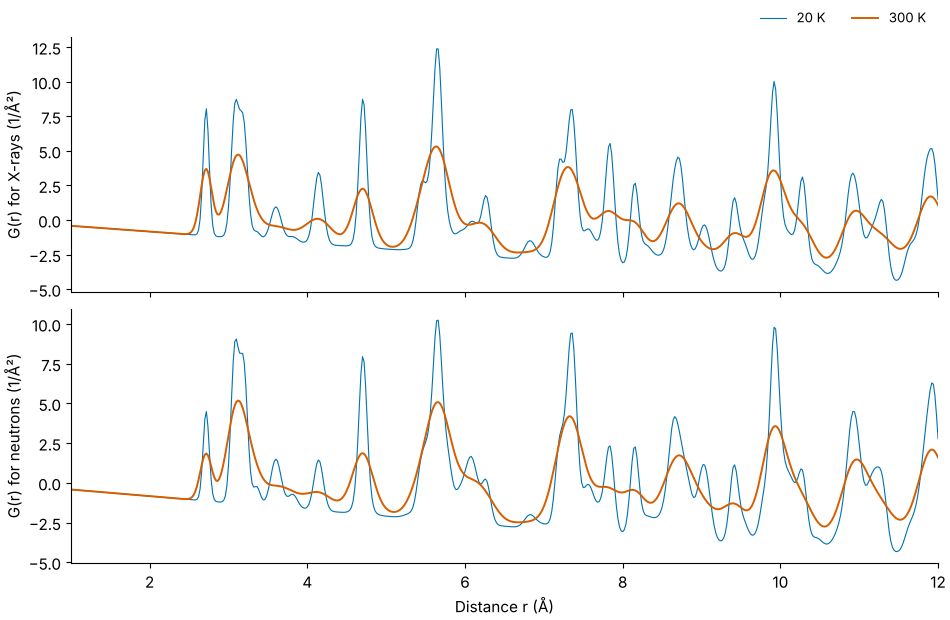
The reduced pair distribution function of S17 at 20 and 300 K, weighted for X-rays and for neutrons. The peaks' widths come from harmonic vibration alone, with no instrument's blur.

### Kinetic energies and isotopes

An atom's kinetic energy K is half of its share of every mode's energy, and its mean force constant is its mass times its mean square angular frequency. K exceeds the classical 3kT/2 by an amount that, when hot, goes as the force constant over the mass, so among one element's sites the stiffest draws the heavy isotopes most. Modes too soft to count elsewhere are given their classical energy here. For a nominal isotope one unit heavier than the element's mean mass m, whether or not it has one, ln β = (K/kT − 3/2)/(m + 1), to first order in the mass. For the first site below at 300 K that is (39.088/25.852 − 1.5)/(85.47 + 1) = 0.14×10⁻³. Between two phases at equilibrium the difference of their 1000 ln β is the vibrational part of the fractionation, per thousand. In the heaviest elements the nucleus's size matters more.

| Element | Atoms | Nearest neighbour (Å) | K at 20 K (meV) | K at 300 K | K at 600 K | Force constant (N/m) | 1000 ln β at 300 K | At 600 K |
| --- | --- | --- | --- | --- | --- | --- | --- | --- |
| Rb | 2 | 3.603 | 6.015 | 39.088 | 77.711 | 21 | 0.14 | 0.03 |
| Yb | 2 | 3.080 | 7.997 | 39.355 | 77.845 | 79 | 0.13 | 0.03 |
| Au | 2 | 2.717 | 7.507 | 39.353 | 77.845 | 90 | 0.11 | 0.03 |
| Au | 2 | 2.717 | 7.506 | 39.353 | 77.845 | 90 | 0.11 | 0.03 |
| Au | 2 | 2.717 | 7.789 | 39.391 | 77.864 | 96 | 0.12 | 0.03 |

## Limits

As a test, six supercells were drawn from the harmonic phonons' own distribution of displacements, with zero-point motion. This is the rms force that the harmonic constants miss in them, as a share of the whole, at the first of 100, 300 and 600 K where it passes 40%. The test's supercell is smaller than the phonons', and has harmonic constants of its own. A large share need not shift an element's mean frequency much.

| T (K) | All atoms of S17 | Rb | Yb | Au |
| --- | --- | --- | --- | --- |
| 600 | 50% | 49% | 41% | 52% |

The motion is harmonic, so the peaks are symmetric. These values have no error bar of their own. For these phonons DFT's structure of S17 was relaxed afresh in the learned potential, which changed it by −2.3% in volume and up to 0.31 Å in an atom's place. The phonons are those of the result, which can differ from the search's structure too. With the force constants interpolated between the supercell's own wave vectors, S17 has imaginary modes down to 0.02i THz, which are left out of any sum that meets them. They may be artefacts of that interpolation. In S17 50% of the rms force at 600 K isn't harmonic, so its values at that temperature and above are rough. No separate long-range electric term is added to the phonons, so the splitting of longitudinal from transverse optical modes is missing at Γ and rough near it.

Relaxed in the learned potential, S17 has the same structure as S2, with no atom over 0.02 Å from its counterpart. So these values are that one structure's, and can't tell those polymorphs apart.
